# The melt: density, structure, diffusion and viscosity: Ta3Al5Te12N2, polymorph S1

The nominal charges in Ta3Al5Te12N2 are Ta +5, Al +3, Te -2 and N -3.

Classical molecular dynamics of the melt in a learned interatomic potential, with diffusion from mean squared displacements and viscosity from the Green–Kubo relation. A melt has no memory of a polymorph, so this holds for the composition. The box holds 352 atoms for 82 ps, so the melt cannot part into two liquids or lose a gas as a real one might, and diffusion in so small a box is somewhat too slow. The nuclei are classical, and the potential has no explicit electrons.

A box of 352 atoms was melted at 2240 K and drawn out into a cube. Copies were run at 1.05, 1.2 and 1.35 times 1630 K, a working value that was set from the runs on polymorph S1 and is not a melting point. Each settled for 12 ps and was measured for 20 ps at zero pressure, and then ran for 50 ps at its mean volume with a weak thermostat. The time step was 2 fs.

A run is left out if it swelled to over 2.5 times the volume of the crystal at rest, as when something boils off, or if its volume drifted steadily by over 6% from the first three tenths of the measured stretch to the last three. So is any run hotter than one that swelled.

| T (K) | Volume over the crystal's | Drift (%) | Kept |
| --- | --- | --- | --- |
| 1710 | 1.13 ± 0.01 | -1.4 | yes |
| 1960 | 1.14 ± 0.02 | -4.6 | yes |
| 2200 | 1.16 ± 0.01 | 1.5 | yes |

At 1960 K the volume still changed by over 3%, so the values there are rough.

## Density and heat capacity

The enthalpy is measured from the crystal at rest, whose volume is 29.13 Å³ per atom. Errors are from five blocks, and are doubled, since a melt's blocks are correlated. The density is 1.66054 × 101.680/V, where 101.680 is the mean atomic mass.

| T set (K) | T found (K) | Enthalpy (meV/atom) | V (Å³/atom) | Density (g/cm³) |
| --- | --- | --- | --- | --- |
| 1710 | 1734 | 667.5 ± 7.5 | 32.79 ± 0.44 | 5.149 ± 0.068 |
| 1960 | 1922 | 762.4 ± 12.1 | 33.26 ± 0.69 | 5.077 ± 0.105 |
| 2200 | 2186 | 881.0 ± 12.2 | 33.90 ± 0.43 | 4.981 ± 0.063 |

A melt that is still settling, or boiling, shows a drift. These are successive tenths of each measured stretch, as the enthalpy and V.

| Tenth | 1710 K | 1960 K | 2200 K |
| --- | --- | --- | --- |
| 1 | 664.3, 33.23 | 785.5, 34.20 | 860.7, 33.75 |
| 2 | 650.0, 32.70 | 782.4, 34.38 | 870.5, 33.39 |
| 3 | 669.9, 32.65 | 773.0, 33.81 | 861.6, 34.39 |
| 4 | 677.4, 32.38 | 754.7, 33.85 | 889.7, 33.54 |
| 5 | 675.1, 33.48 | 742.7, 33.03 | 877.1, 33.26 |
| 6 | 681.0, 33.12 | 756.7, 32.89 | 892.7, 33.29 |
| 7 | 669.8, 33.23 | 766.4, 32.73 | 877.8, 34.34 |
| 8 | 656.8, 32.96 | 758.4, 32.14 | 875.4, 34.53 |
| 9 | 664.4, 32.06 | 748.8, 32.48 | 911.2, 34.44 |
| 10 | 666.4, 32.12 | 755.4, 33.09 | 893.1, 34.06 |

A straight line's slope is Σ (T − T̄) y / Σ (T − T̄)², with the temperatures found, and its error is from the points' errors or their scatter, whichever is larger. With y = ln V the expansion is 7.55/103115 = 73 ± 40 × 10⁻⁶/K, and with y the enthalpy the heat capacity is 48540/103115 = 0.4707 meV/K per atom, or 5.46 ± 0.38 k.

## Structure

g(r) is the density of one element's atoms at a distance r from another's, over their mean density. It was gathered in steps of 0.05 Å, and is printed in steps of 0.1 Å from the first that isn't empty.

At 1710 K:

| r (Å) | N–N | N–Al | N–Te | N–Ta | Al–Al | Al–Te | Al–Ta | Te–Te | Te–Ta | Ta–Ta |
| --- | --- | --- | --- | --- | --- | --- | --- | --- | --- | --- |
| 1.55 | 0 | 0.05 | 0 | 0 | 0 | 0 | 0 | 0 | 0 | 0 |
| 1.65 | 0 | 1.90 | 0 | 0.07 | 0 | 0 | 0 | 0 | 0 | 0 |
| 1.75 | 0 | 10.41 | 0 | 2.07 | 0 | 0 | 0 | 0 | 0 | 0 |
| 1.85 | 0 | 16.67 | 0 | 10.86 | 0 | 0 | 0 | 0 | 0 | 0 |
| 1.95 | 0 | 12.48 | 0.01 | 20.90 | 0 | 0 | 0 | 0 | 0 | 0 |
| 2.05 | 0 | 6.34 | 0.01 | 21.87 | 0 | 0 | 0 | 0 | 0 | 0 |
| 2.15 | 0 | 2.86 | 0.01 | 16.07 | 0 | 0.01 | 0 | 0 | 0 | 0 |
| 2.25 | 0.17 | 1.23 | 0 | 9.41 | 0.01 | 0.10 | 0 | 0 | 0 | 0 |
| 2.35 | 0.52 | 0.44 | 0.01 | 4.71 | 0.09 | 0.80 | 0.01 | 0 | 0.05 | 0.02 |
| 2.45 | 1.36 | 0.30 | 0.01 | 2.17 | 0.29 | 2.50 | 0.06 | 0.01 | 0.44 | 0.15 |
| 2.55 | 2.88 | 0.24 | 0.01 | 0.84 | 0.66 | 4.07 | 0.15 | 0.06 | 1.70 | 0.65 |
| 2.65 | 4.85 | 0.15 | 0.04 | 0.56 | 1.02 | 4.28 | 0.32 | 0.20 | 3.50 | 2.58 |
| 2.75 | 6.90 | 0.13 | 0.08 | 0.25 | 1.49 | 3.38 | 0.70 | 0.31 | 4.60 | 5.13 |
| 2.85 | 6.61 | 0.18 | 0.21 | 0.14 | 1.95 | 2.30 | 0.91 | 0.36 | 4.27 | 7.56 |
| 2.95 | 6.20 | 0.16 | 0.43 | 0.16 | 2.30 | 1.46 | 1.04 | 0.39 | 3.40 | 8.21 |
| 3.05 | 5.51 | 0.24 | 0.72 | 0.17 | 2.32 | 1.00 | 1.09 | 0.41 | 2.29 | 8.12 |
| 3.15 | 4.53 | 0.34 | 1.16 | 0.19 | 2.50 | 0.75 | 1.13 | 0.50 | 1.48 | 7.01 |
| 3.25 | 4.09 | 0.35 | 1.62 | 0.30 | 2.47 | 0.58 | 1.19 | 0.65 | 0.93 | 5.27 |
| 3.35 | 3.54 | 0.46 | 2.09 | 0.36 | 2.20 | 0.52 | 1.12 | 0.82 | 0.61 | 4.10 |
| 3.45 | 2.44 | 0.56 | 2.38 | 0.67 | 1.96 | 0.49 | 1.11 | 1.00 | 0.45 | 2.85 |
| 3.55 | 1.70 | 0.81 | 2.59 | 0.96 | 1.64 | 0.47 | 0.97 | 1.22 | 0.35 | 2.21 |
| 3.65 | 1.26 | 0.86 | 2.61 | 1.01 | 1.51 | 0.52 | 0.89 | 1.40 | 0.31 | 1.88 |
| 3.75 | 0.96 | 0.93 | 2.41 | 1.29 | 1.31 | 0.56 | 0.77 | 1.55 | 0.30 | 1.72 |
| 3.85 | 0.84 | 1.03 | 2.15 | 1.42 | 1.23 | 0.59 | 0.69 | 1.69 | 0.31 | 1.68 |
| 3.95 | 0.80 | 1.20 | 1.88 | 1.48 | 1.16 | 0.67 | 0.63 | 1.74 | 0.35 | 1.61 |
| 4.05 | 0.65 | 1.20 | 1.52 | 1.40 | 1.25 | 0.71 | 0.58 | 1.76 | 0.41 | 1.75 |
| 4.15 | 0.60 | 1.30 | 1.28 | 1.53 | 1.16 | 0.75 | 0.60 | 1.75 | 0.50 | 1.40 |
| 4.25 | 0.42 | 1.28 | 1.02 | 1.53 | 1.12 | 0.82 | 0.64 | 1.63 | 0.61 | 1.11 |
| 4.35 | 0.27 | 1.37 | 0.92 | 1.44 | 1.10 | 0.83 | 0.62 | 1.55 | 0.68 | 0.88 |
| 4.45 | 0.40 | 1.43 | 0.78 | 1.58 | 1.00 | 0.89 | 0.58 | 1.45 | 0.76 | 0.63 |
| 4.55 | 0.31 | 1.25 | 0.77 | 1.54 | 0.96 | 0.90 | 0.66 | 1.33 | 0.88 | 0.67 |
| 4.65 | 0.39 | 1.24 | 0.77 | 1.50 | 0.95 | 0.93 | 0.60 | 1.21 | 0.99 | 0.76 |
| 4.75 | 0.36 | 1.13 | 0.80 | 1.29 | 0.85 | 0.94 | 0.67 | 1.10 | 1.02 | 0.66 |
| 4.85 | 0.50 | 1.09 | 0.84 | 1.23 | 0.85 | 0.98 | 0.66 | 0.97 | 1.17 | 0.79 |
| 4.95 | 0.57 | 0.97 | 0.79 | 1.06 | 0.88 | 0.98 | 0.67 | 0.91 | 1.22 | 0.87 |
| 5.05 | 0.65 | 0.98 | 0.74 | 0.92 | 0.86 | 1.03 | 0.66 | 0.83 | 1.30 | 0.85 |
| 5.15 | 0.69 | 0.83 | 0.65 | 0.85 | 0.85 | 1.02 | 0.64 | 0.79 | 1.30 | 0.92 |
| 5.25 | 0.98 | 0.82 | 0.62 | 0.71 | 0.86 | 1.05 | 0.66 | 0.77 | 1.34 | 0.85 |
| 5.35 | 0.94 | 0.79 | 0.60 | 0.65 | 0.89 | 1.06 | 0.67 | 0.75 | 1.33 | 0.97 |
| 5.45 | 0.95 | 0.78 | 0.61 | 0.60 | 0.93 | 1.10 | 0.67 | 0.74 | 1.30 | 1.02 |
| 5.55 | 1.16 | 0.81 | 0.67 | 0.58 | 0.97 | 1.10 | 0.71 | 0.76 | 1.32 | 1.04 |
| 5.65 | 0.89 | 0.83 | 0.70 | 0.55 | 0.96 | 1.08 | 0.69 | 0.78 | 1.18 | 1.02 |
| 5.75 | 0.98 | 0.79 | 0.79 | 0.46 | 0.99 | 1.11 | 0.73 | 0.78 | 1.19 | 1.02 |
| 5.85 | 0.99 | 0.80 | 0.87 | 0.56 | 1.01 | 1.11 | 0.74 | 0.78 | 1.13 | 0.99 |
| 5.95 | 0.88 | 0.80 | 0.93 | 0.50 | 0.98 | 1.10 | 0.77 | 0.79 | 1.09 | 0.93 |

At 1960 K:

| r (Å) | N–N | N–Al | N–Te | N–Ta | Al–Al | Al–Te | Al–Ta | Te–Te | Te–Ta | Ta–Ta |
| --- | --- | --- | --- | --- | --- | --- | --- | --- | --- | --- |
| 1.55 | 0 | 0.12 | 0 | 0 | 0 | 0 | 0 | 0 | 0 | 0 |
| 1.65 | 0 | 2.35 | 0 | 0.21 | 0 | 0 | 0 | 0 | 0 | 0 |
| 1.75 | 0 | 10.25 | 0 | 2.90 | 0 | 0 | 0 | 0 | 0 | 0 |
| 1.85 | 0 | 15.93 | 0 | 12.24 | 0 | 0 | 0 | 0 | 0 | 0 |
| 1.95 | 0 | 11.94 | 0 | 20.47 | 0 | 0 | 0 | 0 | 0 | 0 |
| 2.05 | 0 | 6.60 | 0 | 20.51 | 0 | 0 | 0 | 0 | 0 | 0 |
| 2.15 | 0.03 | 2.85 | 0 | 14.81 | 0 | 0 | 0 | 0 | 0 | 0 |
| 2.25 | 0.14 | 1.56 | 0 | 8.22 | 0.02 | 0.16 | 0 | 0 | 0 | 0 |
| 2.35 | 0.39 | 0.72 | 0 | 4.57 | 0.09 | 0.94 | 0.01 | 0 | 0.06 | 0.03 |
| 2.45 | 1.27 | 0.46 | 0.01 | 2.45 | 0.32 | 2.48 | 0.07 | 0.02 | 0.42 | 0.14 |
| 2.55 | 3.07 | 0.38 | 0.03 | 1.11 | 0.61 | 3.66 | 0.30 | 0.08 | 1.70 | 1.31 |
| 2.65 | 5.26 | 0.31 | 0.06 | 0.57 | 1.20 | 3.92 | 0.56 | 0.23 | 3.27 | 2.68 |
| 2.75 | 6.05 | 0.25 | 0.14 | 0.33 | 1.55 | 3.25 | 0.77 | 0.37 | 4.08 | 5.18 |
| 2.85 | 7.49 | 0.24 | 0.26 | 0.29 | 1.95 | 2.24 | 0.96 | 0.43 | 4.09 | 7.44 |
| 2.95 | 7.12 | 0.29 | 0.49 | 0.24 | 2.11 | 1.61 | 1.18 | 0.46 | 3.11 | 8.35 |
| 3.05 | 6.82 | 0.41 | 0.73 | 0.23 | 2.44 | 1.09 | 1.26 | 0.51 | 2.22 | 7.98 |
| 3.15 | 5.87 | 0.45 | 1.11 | 0.30 | 2.38 | 0.85 | 1.26 | 0.60 | 1.56 | 7.27 |
| 3.25 | 5.40 | 0.53 | 1.57 | 0.39 | 2.39 | 0.68 | 1.19 | 0.72 | 0.99 | 5.81 |
| 3.35 | 4.00 | 0.62 | 1.84 | 0.59 | 2.23 | 0.59 | 1.21 | 0.88 | 0.71 | 4.51 |
| 3.45 | 3.77 | 0.84 | 2.32 | 0.84 | 1.95 | 0.55 | 1.14 | 1.03 | 0.54 | 3.67 |
| 3.55 | 2.52 | 0.93 | 2.41 | 1.19 | 1.65 | 0.57 | 1.00 | 1.20 | 0.42 | 2.79 |
| 3.65 | 1.82 | 1.11 | 2.23 | 1.39 | 1.52 | 0.58 | 0.92 | 1.38 | 0.37 | 2.45 |
| 3.75 | 1.54 | 1.20 | 2.10 | 1.48 | 1.35 | 0.61 | 0.76 | 1.52 | 0.35 | 2.18 |
| 3.85 | 1.20 | 1.18 | 2.02 | 1.66 | 1.23 | 0.62 | 0.74 | 1.59 | 0.36 | 1.78 |
| 3.95 | 1.09 | 1.28 | 1.74 | 1.73 | 1.26 | 0.65 | 0.61 | 1.64 | 0.42 | 1.71 |
| 4.05 | 0.79 | 1.32 | 1.51 | 1.67 | 1.15 | 0.70 | 0.59 | 1.64 | 0.45 | 1.39 |
| 4.15 | 0.68 | 1.39 | 1.30 | 1.62 | 1.16 | 0.76 | 0.60 | 1.63 | 0.52 | 1.15 |
| 4.25 | 0.53 | 1.46 | 1.05 | 1.60 | 1.10 | 0.78 | 0.60 | 1.53 | 0.59 | 0.90 |
| 4.35 | 0.64 | 1.58 | 0.97 | 1.50 | 1.03 | 0.81 | 0.59 | 1.48 | 0.71 | 0.99 |
| 4.45 | 0.46 | 1.41 | 0.82 | 1.57 | 1.03 | 0.83 | 0.62 | 1.40 | 0.79 | 0.85 |
| 4.55 | 0.54 | 1.38 | 0.79 | 1.53 | 0.95 | 0.89 | 0.62 | 1.27 | 0.89 | 0.65 |
| 4.65 | 0.59 | 1.46 | 0.85 | 1.56 | 0.98 | 0.88 | 0.72 | 1.18 | 0.96 | 0.74 |
| 4.75 | 0.59 | 1.34 | 0.81 | 1.45 | 0.93 | 0.93 | 0.61 | 1.09 | 1.04 | 0.94 |
| 4.85 | 0.68 | 1.28 | 0.78 | 1.26 | 0.92 | 0.96 | 0.68 | 0.99 | 1.13 | 0.93 |
| 4.95 | 0.86 | 1.08 | 0.75 | 1.17 | 0.92 | 1.01 | 0.63 | 0.94 | 1.15 | 1.08 |
| 5.05 | 0.87 | 1.06 | 0.70 | 1.02 | 0.98 | 1.01 | 0.67 | 0.89 | 1.22 | 1.00 |
| 5.15 | 0.88 | 1.03 | 0.66 | 0.94 | 0.88 | 1.03 | 0.70 | 0.83 | 1.26 | 1.16 |
| 5.25 | 0.97 | 0.84 | 0.65 | 0.84 | 0.95 | 1.04 | 0.72 | 0.79 | 1.31 | 1.22 |
| 5.35 | 0.88 | 0.88 | 0.67 | 0.67 | 1.00 | 1.06 | 0.67 | 0.79 | 1.31 | 1.21 |
| 5.45 | 0.96 | 0.89 | 0.65 | 0.65 | 1.04 | 1.08 | 0.70 | 0.78 | 1.29 | 1.19 |
| 5.55 | 0.98 | 0.88 | 0.69 | 0.56 | 0.96 | 1.07 | 0.77 | 0.78 | 1.25 | 1.22 |
| 5.65 | 0.91 | 0.87 | 0.77 | 0.55 | 1.01 | 1.07 | 0.72 | 0.81 | 1.23 | 1.16 |
| 5.75 | 0.94 | 0.83 | 0.83 | 0.50 | 1.06 | 1.09 | 0.73 | 0.82 | 1.17 | 1.14 |
| 5.85 | 0.94 | 0.83 | 0.91 | 0.49 | 1.01 | 1.08 | 0.75 | 0.82 | 1.15 | 1.04 |
| 5.95 | 0.76 | 0.81 | 1.00 | 0.52 | 0.99 | 1.07 | 0.80 | 0.85 | 1.09 | 1.04 |

At 2200 K:

| r (Å) | N–N | N–Al | N–Te | N–Ta | Al–Al | Al–Te | Al–Ta | Te–Te | Te–Ta | Ta–Ta |
| --- | --- | --- | --- | --- | --- | --- | --- | --- | --- | --- |
| 1.55 | 0 | 0.14 | 0 | 0 | 0 | 0 | 0 | 0 | 0 | 0 |
| 1.65 | 0 | 2.77 | 0 | 0.28 | 0 | 0 | 0 | 0 | 0 | 0 |
| 1.75 | 0 | 10.26 | 0 | 3.84 | 0 | 0 | 0 | 0 | 0 | 0 |
| 1.85 | 0 | 13.26 | 0 | 14.69 | 0 | 0 | 0 | 0 | 0 | 0 |
| 1.95 | 0 | 10.17 | 0.01 | 22.16 | 0 | 0 | 0 | 0 | 0 | 0 |
| 2.05 | 0.03 | 5.09 | 0 | 20.05 | 0 | 0 | 0 | 0 | 0 | 0 |
| 2.15 | 0 | 2.78 | 0 | 13.99 | 0.01 | 0.01 | 0 | 0 | 0 | 0 |
| 2.25 | 0.09 | 1.34 | 0 | 8.24 | 0.04 | 0.19 | 0.01 | 0 | 0 | 0 |
| 2.35 | 0.51 | 0.74 | 0.02 | 4.51 | 0.21 | 0.96 | 0.04 | 0 | 0.08 | 0.02 |
| 2.45 | 1.53 | 0.48 | 0.02 | 2.42 | 0.45 | 2.31 | 0.15 | 0.02 | 0.65 | 0.23 |
| 2.55 | 2.64 | 0.33 | 0.03 | 1.34 | 0.80 | 3.50 | 0.43 | 0.11 | 1.94 | 1.15 |
| 2.65 | 4.25 | 0.22 | 0.06 | 0.89 | 1.13 | 3.64 | 0.83 | 0.25 | 3.27 | 3.01 |
| 2.75 | 6.14 | 0.25 | 0.16 | 0.55 | 1.37 | 3.03 | 1.03 | 0.39 | 3.88 | 4.79 |
| 2.85 | 6.44 | 0.23 | 0.27 | 0.40 | 1.66 | 2.28 | 1.25 | 0.50 | 3.61 | 6.59 |
| 2.95 | 6.40 | 0.31 | 0.48 | 0.31 | 1.77 | 1.65 | 1.34 | 0.54 | 2.92 | 7.43 |
| 3.05 | 5.74 | 0.30 | 0.77 | 0.33 | 2.03 | 1.24 | 1.32 | 0.59 | 2.11 | 7.14 |
| 3.15 | 4.42 | 0.43 | 1.13 | 0.41 | 1.94 | 0.95 | 1.24 | 0.62 | 1.39 | 6.57 |
| 3.25 | 4.75 | 0.51 | 1.57 | 0.51 | 1.85 | 0.81 | 1.28 | 0.74 | 0.97 | 5.18 |
| 3.35 | 3.58 | 0.58 | 1.83 | 0.59 | 1.85 | 0.72 | 1.29 | 0.90 | 0.75 | 3.75 |
| 3.45 | 2.52 | 0.67 | 2.14 | 0.84 | 1.61 | 0.68 | 1.20 | 1.07 | 0.58 | 3.12 |
| 3.55 | 2.36 | 0.77 | 2.26 | 1.22 | 1.43 | 0.63 | 1.07 | 1.21 | 0.47 | 2.68 |
| 3.65 | 1.80 | 0.96 | 2.24 | 1.25 | 1.34 | 0.67 | 0.98 | 1.33 | 0.45 | 2.10 |
| 3.75 | 1.55 | 0.91 | 2.09 | 1.45 | 1.17 | 0.64 | 0.77 | 1.43 | 0.40 | 1.97 |
| 3.85 | 1.28 | 0.98 | 1.89 | 1.54 | 1.17 | 0.66 | 0.77 | 1.48 | 0.42 | 1.93 |
| 3.95 | 1.31 | 1.01 | 1.74 | 1.58 | 1.16 | 0.73 | 0.70 | 1.57 | 0.46 | 1.69 |
| 4.05 | 1.17 | 1.05 | 1.60 | 1.57 | 1.16 | 0.72 | 0.67 | 1.59 | 0.46 | 1.47 |
| 4.15 | 0.98 | 1.19 | 1.32 | 1.70 | 1.07 | 0.77 | 0.62 | 1.53 | 0.58 | 1.23 |
| 4.25 | 0.83 | 1.22 | 1.20 | 1.47 | 1.05 | 0.82 | 0.65 | 1.50 | 0.64 | 0.96 |
| 4.35 | 0.77 | 1.27 | 1.05 | 1.59 | 1.00 | 0.82 | 0.66 | 1.43 | 0.71 | 0.83 |
| 4.45 | 0.55 | 1.34 | 0.92 | 1.65 | 1.03 | 0.86 | 0.68 | 1.34 | 0.83 | 0.74 |
| 4.55 | 0.55 | 1.25 | 0.85 | 1.60 | 0.91 | 0.88 | 0.70 | 1.29 | 0.90 | 0.81 |
| 4.65 | 0.46 | 1.21 | 0.84 | 1.59 | 0.87 | 0.91 | 0.65 | 1.16 | 0.93 | 0.81 |
| 4.75 | 0.57 | 1.15 | 0.81 | 1.31 | 0.95 | 0.93 | 0.73 | 1.11 | 1.03 | 0.89 |
| 4.85 | 0.50 | 1.07 | 0.81 | 1.24 | 0.92 | 0.94 | 0.71 | 1.03 | 1.11 | 0.85 |
| 4.95 | 0.59 | 1.03 | 0.75 | 1.15 | 0.95 | 0.97 | 0.72 | 0.94 | 1.18 | 0.97 |
| 5.05 | 0.60 | 0.99 | 0.73 | 1.11 | 0.95 | 1.01 | 0.71 | 0.89 | 1.22 | 1.09 |
| 5.15 | 0.69 | 0.98 | 0.69 | 1.03 | 0.91 | 1.04 | 0.74 | 0.86 | 1.23 | 1.11 |
| 5.25 | 0.81 | 0.90 | 0.68 | 0.85 | 0.99 | 1.03 | 0.75 | 0.84 | 1.22 | 1.12 |
| 5.35 | 0.89 | 0.88 | 0.67 | 0.74 | 0.91 | 1.03 | 0.80 | 0.84 | 1.27 | 1.19 |
| 5.45 | 1.01 | 0.86 | 0.72 | 0.76 | 0.96 | 1.07 | 0.77 | 0.83 | 1.23 | 1.19 |
| 5.55 | 0.97 | 0.92 | 0.73 | 0.68 | 1.00 | 1.06 | 0.77 | 0.81 | 1.23 | 1.18 |
| 5.65 | 0.98 | 0.82 | 0.79 | 0.66 | 0.98 | 1.05 | 0.77 | 0.83 | 1.19 | 1.17 |
| 5.75 | 0.96 | 0.90 | 0.84 | 0.72 | 0.97 | 1.08 | 0.79 | 0.83 | 1.20 | 1.16 |
| 5.85 | 0.89 | 0.84 | 0.89 | 0.67 | 1.01 | 1.06 | 0.81 | 0.84 | 1.09 | 1.11 |
| 5.95 | 0.81 | 0.84 | 0.96 | 0.67 | 1.07 | 1.07 | 0.80 | 0.86 | 1.08 | 1.02 |

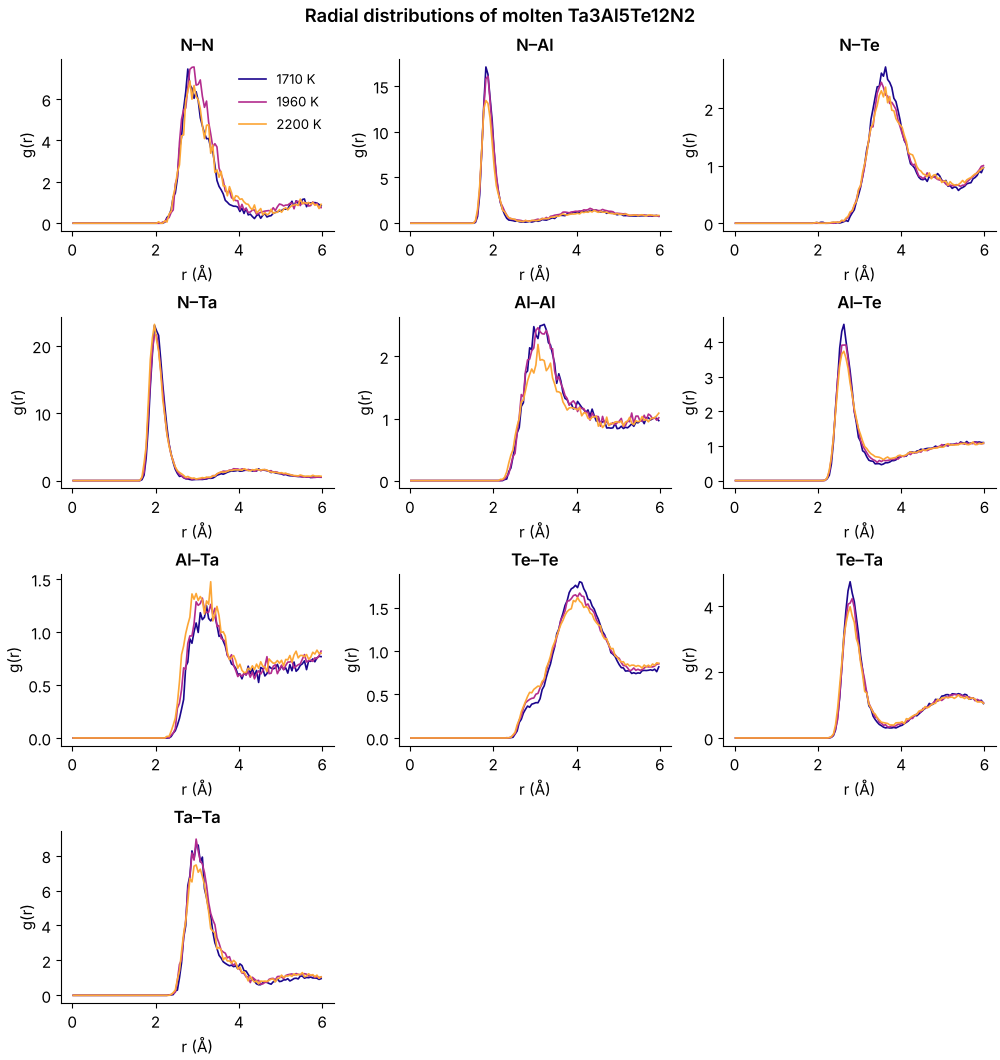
The radial distribution of each pair of elements in molten Ta3Al5Te12N2, at 1710, 1960 and 2200 K.

The number of neighbours is the integral of 4πr²ρ g(r) out to the minimum after the first peak, on the finer steps. A peak under 0.8 doesn't count, and a pair is left out unless g(r), smoothed, then falls to under 1 and under 0.6 of the peak within the range gathered.

| T (K) | Pair | Peak (Å) | Height | Minimum (Å) | Of the second round the first | Of the first round the second |
| --- | --- | --- | --- | --- | --- | --- |
| 1710 | N–N | 2.78 | 7.5 | 4.40 | 1.89 | 1.89 |
| 1960 | N–N | 2.93 | 7.6 | 4.50 | 2.31 | 2.31 |
| 2200 | N–N | 2.83 | 6.9 | 4.70 | 2.17 | 2.17 |
| 1710 | N–Al | 1.83 | 17.1 | 2.75 | 1.70 | 0.68 |
| 1960 | N–Al | 1.88 | 16.1 | 2.85 | 1.73 | 0.69 |
| 2200 | N–Al | 1.83 | 13.4 | 2.70 | 1.48 | 0.59 |
| 1710 | N–Te | 3.62 | 2.7 | 5.40 | 10.75 | 1.79 |
| 1960 | N–Te | 3.53 | 2.5 | 5.45 | 10.50 | 1.75 |
| 2200 | N–Te | 3.62 | 2.4 | 5.35 | 10.06 | 1.68 |
| 1710 | N–Ta | 1.98 | 23.0 | 2.95 | 2.03 | 1.36 |
| 1960 | N–Ta | 1.98 | 21.6 | 3.00 | 1.98 | 1.32 |
| 2200 | N–Ta | 1.98 | 23.2 | 3.00 | 2.03 | 1.36 |
| 1710 | Al–Al | 3.23 | 2.5 | 5.15 | 4.46 | 4.46 |
| 1960 | Al–Al | 3.08 | 2.5 | 4.85 | 3.86 | 3.86 |
| 2200 | Al–Al | 3.08 | 2.2 | 4.65 | 3.08 | 3.08 |
| 1710 | Al–Te | 2.62 | 4.5 | 3.55 | 3.57 | 1.49 |
| 1960 | Al–Te | 2.68 | 3.9 | 3.45 | 3.39 | 1.41 |
| 2200 | Al–Te | 2.62 | 3.7 | 3.60 | 3.59 | 1.50 |
| 1710 | Al–Ta | 3.23 | 1.2 | 4.10 | 0.78 | 1.30 |
| 1960 | Al–Ta | 3.12 | 1.3 | 4.40 | 0.99 | 1.65 |
| 2200 | Al–Ta | 2.98 | 1.4 | 4.20 | 0.95 | 1.58 |
| 1710 | Te–Te | 4.08 | 1.8 | 5.45 | 10.89 | 10.89 |
| 1960 | Te–Te | 4.08 | 1.7 | 5.55 | 11.19 | 11.19 |
| 2200 | Te–Te | 4.03 | 1.6 | 5.60 | 11.24 | 11.24 |
| 1710 | Te–Ta | 2.78 | 4.7 | 3.75 | 1.08 | 4.31 |
| 1960 | Te–Ta | 2.83 | 4.2 | 3.75 | 1.04 | 4.15 |
| 2200 | Te–Ta | 2.78 | 4.0 | 3.80 | 1.01 | 4.05 |
| 1710 | Ta–Ta | 2.98 | 8.6 | 4.50 | 3.68 | 3.68 |
| 1960 | Ta–Ta | 2.98 | 8.9 | 4.60 | 3.93 | 3.93 |
| 2200 | Ta–Ta | 2.98 | 7.5 | 4.50 | 3.47 | 3.47 |

The same integral, out to about a covalent bond's length, shows bonds between elements that were given negative nominal charges, which those charges don't allow for. The crystal's are counted for as many atoms. All runs began from one melt, so any beyond the crystal's may have formed while that was made.

| T (K) | Pair | Within (Å) | Bonds in the box |
| --- | --- | --- | --- |
| crystal at rest | Te–Te | 3.15 | 32.0 |
| 1710 | Te–Te | 3.15 | 33.1 |
| 1960 | Te–Te | 3.15 | 39.8 |
| 2200 | Te–Te | 3.15 | 44.1 |

## Diffusion

The mean squared displacement of N, in Å²:

| Time (ps) | 1710 K | 1960 K | 2200 K |
| --- | --- | --- | --- |
| 0.1 | 0.22 | 0.28 | 0.36 |
| 0.2 | 0.37 | 0.47 | 0.60 |
| 0.3 | 0.49 | 0.63 | 0.84 |
| 0.4 | 0.61 | 0.78 | 1.06 |
| 0.7 | 0.91 | 1.21 | 1.70 |
| 1.2 | 1.31 | 1.86 | 2.75 |
| 1.9 | 1.74 | 2.69 | 4.11 |
| 3.1 | 2.39 | 4.01 | 6.38 |
| 5.0 | 3.44 | 6.05 | 9.79 |
| 7.5 | 4.83 | 8.51 | 14.70 |
| 10.0 | 6.19 | 11.19 | 19.34 |
| 12.5 | 7.62 | 13.56 | 23.57 |
| 15.0 | 8.82 | 15.33 | 28.15 |
| 17.5 | 10.12 | 16.78 | 32.33 |
| 20.0 | 10.82 | 18.52 | 36.10 |

The mean squared displacement of Al, in Å²:

| Time (ps) | 1710 K | 1960 K | 2200 K |
| --- | --- | --- | --- |
| 0.1 | 0.47 | 0.57 | 0.72 |
| 0.2 | 0.90 | 1.15 | 1.50 |
| 0.3 | 1.27 | 1.68 | 2.24 |
| 0.4 | 1.58 | 2.15 | 2.92 |
| 0.7 | 2.38 | 3.45 | 4.85 |
| 1.2 | 3.62 | 5.47 | 7.96 |
| 1.9 | 5.20 | 8.10 | 12.27 |
| 3.1 | 7.74 | 12.44 | 19.62 |
| 5.0 | 11.78 | 19.42 | 30.89 |
| 7.5 | 17.08 | 28.32 | 45.60 |
| 10.0 | 22.18 | 37.80 | 59.67 |
| 12.5 | 27.41 | 47.42 | 75.23 |
| 15.0 | 33.00 | 57.55 | 89.94 |
| 17.5 | 37.41 | 66.89 | 103.17 |
| 20.0 | 43.03 | 77.49 | 116.24 |

The mean squared displacement of Te, in Å²:

| Time (ps) | 1710 K | 1960 K | 2200 K |
| --- | --- | --- | --- |
| 0.1 | 0.26 | 0.30 | 0.33 |
| 0.2 | 0.65 | 0.80 | 0.92 |
| 0.3 | 0.98 | 1.24 | 1.50 |
| 0.4 | 1.24 | 1.64 | 2.02 |
| 0.7 | 1.88 | 2.68 | 3.49 |
| 1.2 | 2.75 | 4.21 | 5.81 |
| 1.9 | 3.81 | 6.17 | 8.88 |
| 3.1 | 5.50 | 9.43 | 13.82 |
| 5.0 | 8.08 | 14.32 | 21.69 |
| 7.5 | 11.34 | 20.67 | 32.79 |
| 10.0 | 14.74 | 26.78 | 44.27 |
| 12.5 | 17.69 | 32.97 | 55.46 |
| 15.0 | 20.90 | 39.03 | 66.58 |
| 17.5 | 24.08 | 44.89 | 76.85 |
| 20.0 | 27.03 | 50.75 | 87.21 |

The mean squared displacement of Ta, in Å²:

| Time (ps) | 1710 K | 1960 K | 2200 K |
| --- | --- | --- | --- |
| 0.1 | 0.15 | 0.18 | 0.20 |
| 0.2 | 0.32 | 0.39 | 0.47 |
| 0.3 | 0.48 | 0.59 | 0.74 |
| 0.4 | 0.60 | 0.77 | 0.99 |
| 0.7 | 0.96 | 1.25 | 1.73 |
| 1.2 | 1.45 | 2.00 | 2.92 |
| 1.9 | 1.97 | 2.95 | 4.56 |
| 3.1 | 2.76 | 4.46 | 7.27 |
| 5.0 | 3.85 | 6.68 | 11.51 |
| 7.5 | 5.33 | 9.47 | 17.26 |
| 10.0 | 6.77 | 11.88 | 22.83 |
| 12.5 | 8.38 | 13.87 | 27.65 |
| 15.0 | 10.01 | 15.52 | 32.54 |
| 17.5 | 11.43 | 17.33 | 36.95 |
| 20.0 | 12.45 | 18.99 | 40.56 |

D is a sixth of the slope between a tenth and four tenths of the run, with an error from resampling the atoms. The table has it in 10⁻⁵ cm²/s, which is a tenth of an Å²/ps.

| Element | 1710 K | 1960 K | 2200 K |
| --- | --- | --- | --- |
| N | 0.84 ± 0.09 | 1.38 ± 0.16 | 2.93 ± 0.35 |
| Al | 3.46 ± 0.30 | 6.45 ± 0.55 | 9.56 ± 0.78 |
| Te | 2.11 ± 0.11 | 4.05 ± 0.19 | 7.31 ± 0.33 |
| Ta | 0.98 ± 0.11 | 1.34 ± 0.16 | 3.24 ± 0.26 |

## Viscosity

The viscosity is V/kT times the integral of a shear stress's correlation with itself. Five independent shear stresses were followed, each in two halves of the run, and the error is the standard error of those ten. The table has the integral in mPa s against its upper limit.

| Limit (ps) | 1710 K | 1960 K | 2200 K |
| --- | --- | --- | --- |
| 0.2 | 1.56 ± 0.08 | 1.32 ± 0.08 | 1.23 ± 0.04 |
| 0.4 | 1.91 ± 0.14 | 1.43 ± 0.10 | 1.47 ± 0.06 |
| 0.6 | 2.22 ± 0.20 | 1.49 ± 0.10 | 1.64 ± 0.09 |
| 0.8 | 2.44 ± 0.25 | 1.56 ± 0.13 | 1.74 ± 0.14 |
| 1.0 | 2.57 ± 0.28 | 1.64 ± 0.12 | 1.81 ± 0.17 |
| 1.2 | 2.76 ± 0.30 | 1.79 ± 0.15 | 1.86 ± 0.23 |
| 1.4 | 2.72 ± 0.30 | 1.84 ± 0.16 | 1.92 ± 0.24 |
| 1.6 | 2.73 ± 0.33 | 1.77 ± 0.19 | 1.96 ± 0.26 |
| 1.8 | 2.84 ± 0.37 | 1.72 ± 0.20 | 2.06 ± 0.28 |
| 2.0 | 2.98 ± 0.38 | 1.83 ± 0.20 | 2.21 ± 0.28 |
| 2.2 | 3.08 ± 0.38 | 1.93 ± 0.20 | 2.35 ± 0.29 |
| 2.4 | 3.14 ± 0.38 | 1.89 ± 0.22 | 2.32 ± 0.30 |
| 2.6 | 3.11 ± 0.44 | 1.97 ± 0.25 | 2.34 ± 0.33 |
| 2.8 | 3.12 ± 0.50 | 2.02 ± 0.27 | 2.42 ± 0.34 |
| 3.0 | 3.04 ± 0.56 | 2.11 ± 0.31 | 2.27 ± 0.35 |
| 3.2 | 3.08 ± 0.60 | 2.27 ± 0.33 | 2.20 ± 0.36 |
| 3.4 | 3.13 ± 0.64 | 2.22 ± 0.31 | 2.11 ± 0.39 |
| 3.6 | 3.01 ± 0.70 | 2.17 ± 0.32 | 2.04 ± 0.40 |
| 3.8 | 2.89 ± 0.72 | 2.02 ± 0.32 | 1.92 ± 0.43 |
| 4.0 | 2.83 ± 0.77 | 2.03 ± 0.31 | 1.91 ± 0.45 |

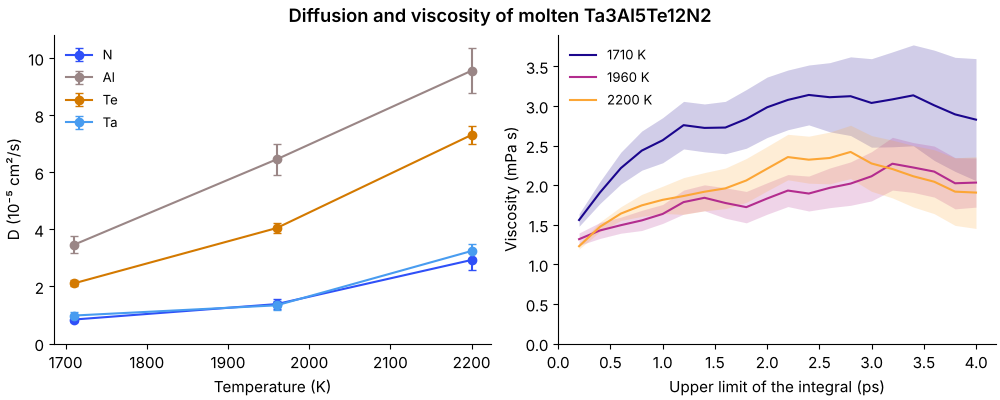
Each element's diffusion coefficient in molten Ta3Al5Te12N2 against temperature (left), and the Green–Kubo integral of its shear stress with its standard error (right). Its noise grows with the limit, so a viscosity is read from the first stretch that rises by under 15%, if there is one, and leaves out any later drift.

Noise grows with the limit, so the value taken is the mean over the first stretch, from 0.6, 1, 1.4 or 2 ps to twice that, in which the integral rises by under 15%. Half that stretch's change is added to its error in quadrature. Failing such a stretch the last is used, and gives only a lower limit if the rise is larger than the error. At 1710 K it is 2.96 ± 0.43 mPa s, from 1.4 to 2.8 ps. At 1960 K it is 1.77 ± 0.20 mPa s, from 1 to 2 ps. At 2200 K it is 1.77 ± 0.19 mPa s, from 0.6 to 1.2 ps.
